# Powder patterns and thermal motion: LiScAlPbBr9, polymorph F1

DFT here is VASP in r²SCAN+rVV10.

The nominal charges in LiScAlPbBr9 are Li +1, Sc +3, Al +3, Pb +2 and Br -1.

The phonons here are calculated in the learned interatomic potential that was used for the structure search.

A powder pattern is how a laboratory would recognise the phase. The lines' places follow from the cell by Bragg's law, λ = 2d sin θ, and their strengths from the structure factor F = Σ f·exp(−2π² g·U·g)·exp(2πi g·r), summed over the atoms. Here g is the reciprocal vector of length 1/d, r an atom's place, U its tensor of mean square displacements, and f its scattering strength. For X-rays f starts at the atomic number and falls with sin θ/λ, and for neutrons it's a fixed length, which doesn't grow with the atomic number. Both come from standard tables for neutral, natural atoms. The wavelength is set to λ = 1.5406 Å (copper Kα₁) throughout.

Polymorph F1's values are those of ordering F1-1 (P1, 52 atoms) alone. It stands for 100% of the weight at 300 K, which is its own and that of any other orderings that weren't calculated and are assigned to it. It is periodic, so disorder among the sites isn't included.

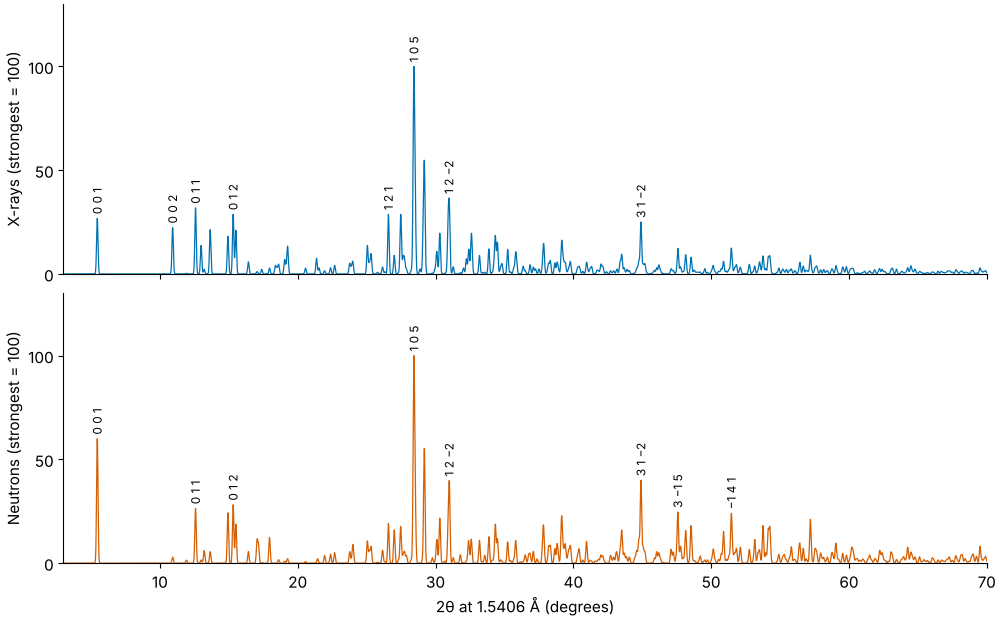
The calculated powder pattern of F1, for X-rays (top) and neutrons (bottom). Lines are given a full width of 0.12°, and some strong peaks are labelled, in the conventional cell of F1, by the reflection that adds the most at their top.

## Polymorph F1

DFT's static cell, in P1, has a = 6.819, b = 7.409 and c = 16.280 Å, with α = 83.9°, β = 80.5° and γ = 87.8°. The thermal strain comes from the learned potential's phonons in twelve strained cells. To first order it is the elastic compliance times Σ E·γ/V, where E is a mode's energy with its zero-point part, γ its Grüneisen tensor and V the volume. At 300 K that gives 1.45%, 0.74% and 1.53% along a, b and c. The cell then has a = 6.918, b = 7.464 and c = 16.528 Å, with α = 83.5°, β = 80.0° and γ = 87.1°, which is 3.5% larger in volume. The fractional coordinates are left as DFT's.

### Thermal motion

An atom of mass m has U = Σ E·e·e*/(m·ω²), averaged over the mesh's wave vectors and summed over the branches, where E is a mode's energy with its zero-point part and e the atom's part of its eigenvector. These come from the learned potential's harmonic phonons, on a mesh of 12×10×4. A finite mesh misses a little of the longest waves' motion. At 300 K the distinct sites have the following, in Å², with B = 8π²U for the mean.

| Element and Wyckoff letter | x | y | z | Least U | Middle | Greatest | Mean U | B |
| --- | --- | --- | --- | --- | --- | --- | --- | --- |
| Li a | 0.3278 | 0.9105 | 0.5390 | 0.0341 | 0.0505 | 0.1084 | 0.0643 | 5.08 |
| Li a | 0.6003 | 0.0010 | 0.9986 | 0.0302 | 0.0422 | 0.0690 | 0.0472 | 3.72 |
| Al a | 0.4389 | 0.2375 | 0.3837 | 0.0199 | 0.0289 | 0.0369 | 0.0286 | 2.26 |
| Al a | 0.7749 | 0.7803 | 0.6111 | 0.0253 | 0.0304 | 0.0334 | 0.0297 | 2.35 |
| Sc a | 0.1466 | 0.1675 | 0.8914 | 0.0178 | 0.0203 | 0.0247 | 0.0209 | 1.65 |
| Sc a | 0.0527 | 0.8377 | 0.1054 | 0.0179 | 0.0203 | 0.0240 | 0.0207 | 1.64 |
| Br a | 0.2946 | 0.3216 | 0.2661 | 0.0242 | 0.0277 | 0.0688 | 0.0402 | 3.17 |
| Br a | 0.0902 | 0.1492 | 0.7382 | 0.0206 | 0.0275 | 0.0446 | 0.0309 | 2.44 |
| Br a | 0.1092 | 0.8553 | 0.2570 | 0.0206 | 0.0272 | 0.0442 | 0.0307 | 2.42 |
| Br a | 0.4858 | 0.9795 | 0.8516 | 0.0196 | 0.0221 | 0.0277 | 0.0231 | 1.83 |
| Br a | 0.2321 | 0.1602 | 0.0476 | 0.0196 | 0.0214 | 0.0254 | 0.0221 | 1.75 |
| Br a | 0.2020 | 0.2444 | 0.5024 | 0.0290 | 0.0389 | 0.0668 | 0.0449 | 3.55 |
| Br a | 0.5557 | 0.9361 | 0.3893 | 0.0238 | 0.0275 | 0.0513 | 0.0342 | 2.70 |
| Br a | 0.7928 | 0.3279 | 0.9314 | 0.0193 | 0.0224 | 0.0304 | 0.0241 | 1.90 |
| Br a | 0.6972 | 0.4286 | 0.3821 | 0.0304 | 0.0309 | 0.0663 | 0.0425 | 3.36 |
| Br a | 0.3112 | 0.4809 | 0.8550 | 0.0200 | 0.0247 | 0.0407 | 0.0285 | 2.25 |
| Br a | 0.8875 | 0.5252 | 0.1375 | 0.0198 | 0.0248 | 0.0388 | 0.0278 | 2.20 |
| Br a | 0.5025 | 0.6046 | 0.6058 | 0.0285 | 0.0339 | 0.0732 | 0.0452 | 3.57 |
| Br a | 0.4054 | 0.6796 | 0.0621 | 0.0192 | 0.0230 | 0.0295 | 0.0239 | 1.89 |
| Br a | 0.6520 | 0.0767 | 0.6037 | 0.0258 | 0.0307 | 0.0725 | 0.0430 | 3.40 |
| Br a | 0.0249 | 0.7470 | 0.4999 | 0.0302 | 0.0508 | 0.0640 | 0.0484 | 3.82 |
| Br a | 0.9676 | 0.8479 | 0.9469 | 0.0195 | 0.0210 | 0.0256 | 0.0220 | 1.74 |
| Br a | 0.7143 | 0.0267 | 0.1435 | 0.0196 | 0.0216 | 0.0276 | 0.0229 | 1.81 |
| Br a | 0.8969 | 0.6880 | 0.7333 | 0.0247 | 0.0283 | 0.0652 | 0.0394 | 3.11 |
| Pb a | 0.5201 | 0.6825 | 0.2304 | 0.0203 | 0.0260 | 0.0316 | 0.0260 | 2.05 |
| Pb a | 0.6788 | 0.3173 | 0.7662 | 0.0214 | 0.0256 | 0.0311 | 0.0260 | 2.06 |

| T (K) | Mean U of Li | Mean U of Al | Mean U of Sc | Mean U of Br | Mean U of Pb |
| --- | --- | --- | --- | --- | --- |
| 0 | 0.0130 | 0.0034 | 0.0026 | 0.0031 | 0.0019 |
| 100 | 0.0229 | 0.0107 | 0.0076 | 0.0114 | 0.0088 |
| 200 | 0.0387 | 0.0198 | 0.0141 | 0.0221 | 0.0174 |
| 300 | 0.0557 | 0.0291 | 0.0208 | 0.0330 | 0.0260 |
| 400 | 0.0732 | 0.0386 | 0.0276 | 0.0439 | 0.0346 |
| 600 | 0.1086 | 0.0576 | 0.0412 | 0.0657 | 0.0519 |
| 900 | 0.1621 | 0.0862 | 0.0617 | 0.0985 | 0.0778 |

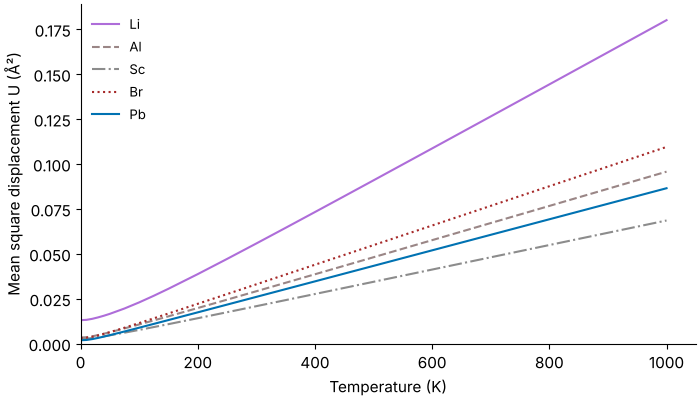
The harmonic mean square displacement along one direction in F1, averaged over directions and over each element's atoms. What remains at 0 K is zero-point motion.

### The strongest X-ray line, worked through

For 1 0 5, d = 3.1367 Å, so 2θ = 28.43° and sin θ/λ = 0.1594 per Å. Each element's sum is over its atoms in the calculated cell of 52, and holds their phases and thermal factors.

| Element | f (electrons) | Sum, real part | Imaginary part |
| --- | --- | --- | --- |
| Li | 1.87 | 0.133 | −0.802 |
| Al | 9.86 | −0.268 | −0.175 |
| Sc | 16.35 | −3.208 | −2.083 |
| Br | 29.64 | −22.148 | −13.663 |
| Pb | 72.85 | −2.792 | −1.792 |

Adding f times each sum gives |F| = 1079.3 electrons. The line's strength is |F|² times the number of equivalent reflections, 2, times the Lorentz and polarisation factor (1 + cos²2θ)/(sin²θ·cos θ) = 30.3. Neutrons have the same form without the factor 1 + cos²2θ.

### Lines

From 2θ = 3.1° to 70°, 361 distinct reflections reach 1% of the strongest for X-rays or for neutrons. These are the 150 strongest. Reflections that overlap are listed apart.

| h k l | d (Å) | 2θ (°) | Equivalents | X-ray F (electrons) | X-ray strength (strongest = 100) | Neutron F (fm) | Neutron strength (strongest = 100) |
| --- | --- | --- | --- | --- | --- | --- | --- |
| 0 0 1 | 16.1842 | 5.46 | 2 | 118.5 | 35.0 | 43.0 | 73.1 |
| 0 0 2 | 8.0921 | 10.92 | 2 | 217.4 | 29.1 | 18.9 | 3.5 |
| 0 1 1 | 7.0278 | 12.59 | 2 | 299.7 | 41.6 | 65.5 | 32.2 |
| 1 0 0 | 6.8095 | 12.99 | 2 | 203.1 | 17.9 | 16.3 | 1.9 |
| 1 0 1 | 6.6951 | 13.21 | 2 | 83.4 | 2.9 | 32.9 | 7.4 |
| 0 1 −1 | 6.4828 | 13.65 | 2 | 266.3 | 27.8 | 32.5 | 6.8 |
| 1 0 −1 | 5.9279 | 14.93 | 2 | 269.0 | 23.7 | 74.4 | 29.6 |
| 0 1 2 | 5.7806 | 15.32 | 2 | 347.5 | 37.5 | 82.1 | 34.3 |
| 1 0 2 | 5.7084 | 15.51 | 2 | 301.0 | 27.4 | 68.0 | 22.9 |
| 0 0 3 | 5.3947 | 16.42 | 2 | 167.6 | 7.6 | 39.3 | 6.8 |
| 0 1 −2 | 5.1972 | 17.05 | 2 | 77.0 | 1.5 | 56.0 | 12.9 |
| 1 1 1 | 5.1652 | 17.15 | 2 | 4.7 | 0.0 | 49.7 | 10.1 |
| 1 −1 0 | 4.9371 | 17.95 | 2 | 129.7 | 3.8 | 63.7 | 15.1 |
| 1 0 −2 | 4.8232 | 18.38 | 2 | 155.2 | 5.1 | 3.4 | 0.0 |
| 1 1 2 | 4.7626 | 18.62 | 2 | 168.3 | 5.9 | 23.9 | 2.0 |
| −1 1 1 | 4.6553 | 19.05 | 2 | 210.2 | 8.8 | 18.5 | 1.1 |
| 1 0 3 | 4.6273 | 19.17 | 2 | 143.2 | 4.0 | 2.7 | 0.0 |
| 1 1 −1 | 4.6039 | 19.26 | 2 | 240.2 | 11.2 | 28.5 | 2.6 |
| 0 1 3 | 4.6008 | 19.28 | 2 | 174.2 | 5.9 | 2.7 | 0.0 |
| 1 −1 2 | 4.3155 | 20.56 | 2 | 146.0 | 3.6 | 18.4 | 1.0 |
| 0 1 −3 | 4.1564 | 21.36 | 2 | 249.7 | 9.8 | 6.4 | 0.1 |
| −1 1 2 | 4.1205 | 21.55 | 2 | 156.0 | 3.7 | 1.0 | 0.0 |
| 0 0 4 | 4.0461 | 21.95 | 2 | 115.5 | 2.0 | 42.0 | 4.4 |
| 1 1 −2 | 3.9690 | 22.38 | 2 | 164.1 | 3.8 | 46.5 | 5.2 |
| 1 0 −3 | 3.9178 | 22.68 | 2 | 197.1 | 5.4 | 51.0 | 6.2 |
| 1 −1 3 | 3.7402 | 23.77 | 2 | 227.2 | 6.5 | 55.5 | 6.6 |
| 0 1 4 | 3.7218 | 23.89 | 2 | 173.0 | 3.7 | 27.6 | 1.6 |
| 0 2 0 | 3.7059 | 23.99 | 2 | 243.1 | 7.3 | 61.9 | 8.1 |
| 0 2 1 | 3.6991 | 24.04 | 2 | 58.2 | 0.4 | 41.4 | 3.6 |
| −1 1 3 | 3.5514 | 25.05 | 2 | 398.1 | 17.8 | 81.5 | 13.0 |
| 1 1 4 | 3.5310 | 25.20 | 2 | 244.2 | 6.6 | 43.9 | 3.7 |
| 0 2 2 | 3.5139 | 25.33 | 2 | 337.1 | 12.5 | 70.6 | 9.5 |
| 2 0 0 | 3.4048 | 26.15 | 2 | 205.9 | 4.3 | 56.1 | 5.6 |
| 1 2 1 | 3.3509 | 26.58 | 2 | 608.0 | 36.6 | 115.4 | 23.2 |
| 1 2 0 | 3.2993 | 27.00 | 2 | 349.6 | 11.7 | 107.5 | 19.5 |
| 1 0 −4 | 3.2453 | 27.46 | 2 | 477.4 | 21.1 | 105.1 | 18.1 |
| 0 2 −2 | 3.2414 | 27.50 | 2 | 445.9 | 18.3 | 43.4 | 3.1 |
| 2 0 −1 | 3.2236 | 27.65 | 2 | 326.1 | 9.7 | 51.4 | 4.3 |
| 1 −1 4 | 3.2123 | 27.75 | 2 | 307.8 | 8.6 | 58.5 | 5.5 |
| 2 1 1 | 3.1968 | 27.89 | 2 | 189.5 | 3.2 | 53.0 | 4.5 |
| 1 −2 1 | 3.1438 | 28.37 | 2 | 341.9 | 10.1 | 59.4 | 5.4 |
| 2 1 2 | 3.1407 | 28.40 | 2 | 422.3 | 15.4 | 95.7 | 14.1 |
| 1 0 5 | 3.1367 | 28.43 | 2 | 1079.3 | 100.0 | 255.5 | 100.0 |
| 2 1 0 | 3.1318 | 28.48 | 2 | 360.5 | 11.1 | 55.4 | 4.7 |
| 1 2 −1 | 3.1264 | 28.53 | 2 | 612.9 | 32.0 | 142.3 | 30.8 |
| 1 2 3 | 3.0663 | 29.10 | 2 | 418.4 | 14.3 | 28.5 | 1.2 |
| 2 −1 1 | 3.0654 | 29.11 | 2 | 297.5 | 7.2 | 39.4 | 2.3 |
| 2 −1 0 | 3.0574 | 29.19 | 2 | 870.2 | 61.5 | 211.1 | 65.0 |
| −1 1 4 | 3.0526 | 29.23 | 2 | 276.1 | 6.2 | 39.5 | 2.3 |
| 2 −1 2 | 2.9683 | 30.08 | 2 | 361.5 | 9.9 | 72.1 | 7.2 |
| 2 1 −1 | 2.9657 | 30.11 | 2 | 168.2 | 2.1 | 64.3 | 5.7 |
| −2 1 1 | 2.9466 | 30.31 | 2 | 585.3 | 25.7 | 139.4 | 26.4 |
| 0 2 4 | 2.8903 | 30.91 | 2 | 644.0 | 29.8 | 120.5 | 19.0 |
| 1 2 −2 | 2.8822 | 31.00 | 2 | 735.3 | 38.6 | 183.3 | 43.7 |
| 0 1 −5 | 2.8569 | 31.28 | 2 | 251.9 | 4.4 | 48.5 | 3.0 |
| 1 2 4 | 2.8120 | 31.80 | 2 | 107.2 | 0.8 | 62.8 | 4.9 |
| 2 −1 3 | 2.7927 | 32.02 | 2 | 236.6 | 3.7 | 13.2 | 0.2 |
| −1 2 3 | 2.7753 | 32.23 | 2 | 309.3 | 6.3 | 23.1 | 0.6 |
| −2 1 2 | 2.7629 | 32.38 | 2 | 253.6 | 4.2 | 87.4 | 9.2 |
| 2 1 4 | 2.7592 | 32.42 | 2 | 438.6 | 12.5 | 66.6 | 5.3 |
| 1 −2 3 | 2.7454 | 32.59 | 2 | 528.3 | 17.9 | 104.0 | 12.8 |
| 2 1 −2 | 2.7413 | 32.64 | 2 | 408.9 | 10.7 | 38.8 | 1.8 |
| 0 0 6 | 2.6974 | 33.19 | 2 | 434.1 | 11.6 | 108.2 | 13.4 |
| 1 0 6 | 2.6673 | 33.57 | 2 | 135.8 | 1.1 | 64.7 | 4.7 |
| −1 1 5 | 2.6447 | 33.87 | 2 | 516.7 | 15.7 | 118.6 | 15.5 |
| 1 2 −3 | 2.6163 | 34.25 | 2 | 316.3 | 5.8 | 46.8 | 2.4 |
| 1 1 6 | 2.6094 | 34.34 | 2 | 632.0 | 22.8 | 144.0 | 22.3 |
| 0 2 −4 | 2.5986 | 34.49 | 2 | 524.7 | 15.6 | 97.2 | 10.1 |
| 2 2 1 | 2.5979 | 34.50 | 2 | 270.5 | 4.1 | 62.4 | 4.2 |
| 2 0 5 | 2.5737 | 34.83 | 2 | 298.1 | 4.9 | 9.4 | 0.1 |
| 1 2 5 | 2.5466 | 35.21 | 2 | 305.5 | 5.1 | 69.0 | 4.9 |
| −2 1 3 | 2.5444 | 35.24 | 2 | 441.0 | 10.5 | 88.5 | 8.0 |
| 2 2 3 | 2.5053 | 35.81 | 2 | 486.4 | 12.3 | 114.5 | 13.0 |
| 2 −2 1 | 2.4595 | 36.50 | 2 | 206.5 | 2.1 | 70.7 | 4.8 |
| 2 2 −1 | 2.4429 | 36.76 | 2 | 39.7 | 0.1 | 69.7 | 4.6 |
| 0 3 2 | 2.4364 | 36.86 | 2 | 343.0 | 5.8 | 72.5 | 5.0 |
| −2 2 1 | 2.4217 | 37.09 | 2 | 279.4 | 3.8 | 84.9 | 6.7 |
| 2 2 4 | 2.3813 | 37.75 | 2 | 257.5 | 3.1 | 74.5 | 5.0 |
| 1 3 1 | 2.3766 | 37.82 | 2 | 482.9 | 10.8 | 137.2 | 17.0 |
| 1 0 −6 | 2.3739 | 37.87 | 2 | 463.1 | 9.9 | 80.3 | 5.8 |
| 2 −1 5 | 2.3534 | 38.21 | 2 | 328.5 | 4.9 | 102.5 | 9.3 |
| 1 3 0 | 2.3465 | 38.33 | 2 | 426.5 | 8.2 | 105.5 | 9.8 |
| −2 2 2 | 2.3276 | 38.65 | 2 | 396.1 | 6.9 | 98.9 | 8.5 |
| 0 2 −5 | 2.3187 | 38.81 | 2 | 300.7 | 4.0 | 77.1 | 5.1 |
| −1 1 6 | 2.3170 | 38.84 | 2 | 279.0 | 3.4 | 84.0 | 6.1 |
| 1 −3 0 | 2.2992 | 39.15 | 2 | 638.9 | 17.5 | 166.5 | 23.5 |
| −1 2 5 | 2.2943 | 39.24 | 2 | 367.7 | 5.8 | 79.2 | 5.3 |
| −1 3 1 | 2.2897 | 39.32 | 2 | 324.3 | 4.5 | 47.0 | 1.9 |
| 1 1 7 | 2.2843 | 39.42 | 2 | 336.2 | 4.8 | 111.1 | 10.3 |
| 1 3 −1 | 2.2713 | 39.65 | 2 | 254.6 | 2.7 | 81.9 | 5.6 |
| 2 1 −4 | 2.2661 | 39.74 | 2 | 277.9 | 3.2 | 66.5 | 3.6 |
| 1 −3 1 | 2.2632 | 39.80 | 2 | 365.8 | 5.5 | 96.1 | 7.6 |
| 2 2 5 | 2.2304 | 40.41 | 2 | 131.1 | 0.7 | 73.2 | 4.3 |
| −2 2 3 | 2.2018 | 40.96 | 2 | 426.6 | 7.1 | 127.7 | 12.7 |
| 3 1 3 | 2.1827 | 41.33 | 2 | 332.3 | 4.2 | 35.5 | 1.0 |
| 3 −1 2 | 2.1495 | 42.00 | 2 | 375.4 | 5.2 | 70.1 | 3.7 |
| 0 1 −7 | 2.1433 | 42.13 | 2 | 312.5 | 3.6 | 70.3 | 3.7 |
| 3 1 −1 | 2.1160 | 42.70 | 2 | 231.5 | 1.9 | 77.9 | 4.4 |
| −3 1 1 | 2.0973 | 43.10 | 2 | 132.1 | 0.6 | 78.3 | 4.4 |
| 3 −1 3 | 2.0939 | 43.17 | 2 | 283.6 | 2.8 | 76.6 | 4.2 |
| 1 −3 3 | 2.0840 | 43.39 | 2 | 332.5 | 3.8 | 66.9 | 3.2 |
| 2 0 7 | 2.0838 | 43.39 | 2 | 308.8 | 3.2 | 78.1 | 4.3 |
| −1 2 6 | 2.0784 | 43.51 | 2 | 389.9 | 5.1 | 109.0 | 8.3 |
| 0 2 −6 | 2.0782 | 43.51 | 2 | 449.1 | 6.8 | 122.5 | 10.5 |
| 2 3 0 | 2.0305 | 44.59 | 2 | 83.9 | 0.2 | 76.2 | 3.9 |
| 0 0 8 | 2.0230 | 44.76 | 2 | 482.9 | 7.4 | 130.3 | 11.3 |
| 3 1 −2 | 2.0170 | 44.90 | 2 | 997.1 | 31.4 | 263.2 | 46.0 |
| 3 −1 4 | 2.0107 | 45.05 | 2 | 412.2 | 5.3 | 112.1 | 8.3 |
| 0 1 8 | 2.0066 | 45.15 | 2 | 321.4 | 3.2 | 75.1 | 3.7 |
| 3 1 5 | 2.0041 | 45.21 | 2 | 333.2 | 3.4 | 77.2 | 3.9 |
| 2 3 4 | 1.9697 | 46.04 | 2 | 348.2 | 3.6 | 99.1 | 6.2 |
| 3 2 0 | 1.9636 | 46.20 | 2 | 320.3 | 3.0 | 93.7 | 5.6 |
| 1 2 −6 | 1.9279 | 47.10 | 2 | 127.9 | 0.5 | 84.7 | 4.4 |
| −2 1 6 | 1.9221 | 47.25 | 2 | 268.4 | 2.0 | 102.5 | 6.4 |
| 3 −1 5 | 1.9095 | 47.58 | 2 | 726.4 | 14.6 | 217.2 | 28.4 |
| 3 0 6 | 1.9028 | 47.76 | 2 | 259.9 | 1.9 | 86.0 | 4.4 |
| 0 1 −8 | 1.9009 | 47.81 | 2 | 259.8 | 1.8 | 89.9 | 4.8 |
| 3 1 6 | 1.8899 | 48.11 | 2 | 404.5 | 4.4 | 112.5 | 7.5 |
| 2 3 5 | 1.8876 | 48.17 | 2 | 420.8 | 4.8 | 110.5 | 7.2 |
| −1 2 7 | 1.8876 | 48.17 | 2 | 418.7 | 4.7 | 110.9 | 7.2 |
| 0 2 −7 | 1.8741 | 48.54 | 2 | 627.7 | 10.4 | 192.2 | 21.5 |
| 1 4 2 | 1.8175 | 50.15 | 2 | 429.6 | 4.5 | 112.5 | 7.0 |
| 0 0 9 | 1.7982 | 50.73 | 2 | 324.3 | 2.5 | 93.4 | 4.7 |
| 2 3 6 | 1.7927 | 50.90 | 2 | 543.2 | 7.0 | 180.9 | 17.6 |
| −1 4 1 | 1.7743 | 51.46 | 2 | 770.7 | 13.7 | 213.9 | 24.1 |
| 1 −4 0 | 1.7738 | 51.48 | 2 | 279.2 | 1.8 | 88.1 | 4.1 |
| −2 3 4 | 1.7622 | 51.84 | 2 | 426.0 | 4.1 | 110.6 | 6.4 |
| 1 2 −7 | 1.7533 | 52.12 | 2 | 372.9 | 3.1 | 117.8 | 7.2 |
| 3 3 2 | 1.7334 | 52.77 | 2 | 439.7 | 4.2 | 94.4 | 4.5 |
| −1 2 8 | 1.7215 | 53.16 | 2 | 463.8 | 4.6 | 163.8 | 13.4 |
| 1 −3 6 | 1.7148 | 53.39 | 2 | 262.7 | 1.5 | 104.0 | 5.4 |
| 1 2 9 | 1.7112 | 53.51 | 2 | 561.5 | 6.7 | 114.6 | 6.5 |
| 2 1 −7 | 1.7038 | 53.76 | 2 | 704.1 | 10.4 | 207.8 | 21.2 |
| 0 4 −3 | 1.6979 | 53.96 | 2 | 336.1 | 2.3 | 98.1 | 4.7 |
| 2 −3 5 | 1.6929 | 54.13 | 2 | 660.0 | 9.0 | 191.5 | 17.8 |
| 4 1 3 | 1.6894 | 54.25 | 2 | 678.7 | 9.5 | 195.3 | 18.5 |
| 2 −1 9 | 1.6290 | 56.44 | 2 | 495.8 | 4.6 | 111.2 | 5.6 |
| 2 0 −8 | 1.6227 | 56.68 | 2 | 509.8 | 4.8 | 139.2 | 8.7 |
| 0 4 6 | 1.6093 | 57.19 | 2 | 776.3 | 11.0 | 230.7 | 23.7 |
| 2 −3 6 | 1.6011 | 57.52 | 2 | 381.9 | 2.6 | 120.9 | 6.5 |
| 4 2 4 | 1.5703 | 58.75 | 2 | 394.6 | 2.7 | 107.6 | 4.9 |
| 2 4 −2 | 1.5632 | 59.04 | 2 | 502.0 | 4.3 | 150.5 | 9.6 |
| −1 3 8 | 1.5513 | 59.54 | 2 | 359.7 | 2.2 | 105.9 | 4.7 |
| 4 2 5 | 1.5357 | 60.21 | 2 | 321.2 | 1.7 | 115.6 | 5.5 |
| 2 4 6 | 1.5331 | 60.32 | 2 | 372.2 | 2.2 | 108.1 | 4.8 |
| −4 2 1 | 1.5067 | 61.49 | 2 | 343.1 | 1.8 | 104.7 | 4.4 |
| 2 −4 4 | 1.4867 | 62.41 | 2 | 396.5 | 2.4 | 115.0 | 5.2 |
| −4 2 2 | 1.4733 | 63.04 | 2 | 381.7 | 2.1 | 122.4 | 5.8 |
| 2 1 11 | 1.4483 | 64.26 | 2 | 438.9 | 2.7 | 134.9 | 6.8 |
| 2 5 −1 | 1.3513 | 69.50 | 2 | 546.9 | 3.6 | 170.8 | 9.8 |

## Limits

As a test, six supercells were drawn from the harmonic phonons' own distribution of displacements, with zero-point motion. This is the rms force that the harmonic constants miss in them, as a share of the whole, at the first of 100, 300 and 600 K where it passes 40%. The test's supercell is smaller than the phonons', and has harmonic constants of its own. A large share need not shift an element's mean frequency much.

| T (K) | All atoms of F1 | Li | Al | Sc | Br | Pb |
| --- | --- | --- | --- | --- | --- | --- |
| 300 | 67% | 96% | 28% | 24% | 65% | 31% |

Texture, absorption, anomalous scattering and diffuse scattering are left out. Each ordering is periodic, so lines that come only from its order would be weaker, broader or absent in a disordered sample. With the force constants interpolated between the supercell's own wave vectors, F1 has imaginary modes down to 0.07i THz, which are left out of any sum that meets them. At q = (0, 0, −1/6) in the primitive cell's reciprocal axes, interpolation gives 0.07i THz, and a supercell that holds that wave vector gives 0.12 THz. So that mode is an artefact of the interpolation. In F1 67% of the rms force at 300 K isn't harmonic, so its values at that temperature and above are rough. No separate long-range electric term is added to the phonons, so the splitting of longitudinal from transverse optical modes is missing at Γ and rough near it.
